# The orderings of Zn3Ag2As2O9 on framework F2

The nominal charges in Zn3Ag2As2O9 are Zn +2, Ag +1, As +5 and O -2. This lists ways in which its elements can be arranged on one framework, each relaxed, atoms and cell together. These energies come from a learned interatomic potential, not from DFT, and are for static structures at zero pressure.

Framework F2 was taken from state S5. In its cell of 64 atoms, Zn and Ag share sites, which gives 125970 arrangements. With the shared sites taken as alike it has space group P21, and 2 symmetry operations map the cell on itself. 878 distinct ones were relaxed. A lattice cluster expansion proposed most of them, by importance sampling, but every energy is the potential's own. In 182 the atoms left the framework as they relaxed.

The mean cell, in Å and degrees: a 8.212, b 10.159, c 10.023, α 92.1, β 89.1, γ 89.9
Its other atoms, in fractional coordinates:
As 0.559 0.565 0.550
As 0.622 0.520 0.946
As 0.415 0.972 0.050
As 0.419 0.939 0.454
As 0.909 0.057 0.546
As 0.895 0.026 0.947
As 0.123 0.480 0.051
As 0.074 0.436 0.442
O 0.194 0.328 0.371
O 0.246 0.355 0.085
O 0.674 0.690 0.596
O 0.733 0.654 0.923
O 0.299 0.813 0.405
O 0.257 0.953 0.138
O 0.797 0.187 0.603
O 0.735 0.043 0.860
O 0.712 0.383 0.882
O 0.643 0.426 0.598
O 0.135 0.583 0.409
O 0.199 0.624 0.106
O 0.911 0.873 0.983
O 0.833 0.914 0.595
O 0.359 0.083 0.399
O 0.445 0.123 0.033
O 0.378 0.581 0.615
O 0.445 0.548 0.875
O 0.567 0.912 0.126
O 0.605 0.913 0.394
O 0.100 0.063 0.595
O 0.062 0.072 0.865
O 0.939 0.454 0.112
O 0.887 0.418 0.388
O 0.419 0.946 0.623
O 0.394 0.894 0.902
O 0.882 0.114 0.089
O 0.906 0.062 0.378
O 0.071 0.420 0.608
O 0.111 0.490 0.884
O 0.597 0.501 0.110
O 0.540 0.558 0.383
O 0.631 0.241 0.271
O 0.362 0.249 0.751
O 0.848 0.753 0.250
O 0.138 0.767 0.746
The shared sites:
1 0.075 0.818 0.206
2 0.921 0.693 0.798
3 0.424 0.320 0.231
4 0.576 0.186 0.807
5 0.362 0.639 0.275
6 0.626 0.876 0.725
7 0.135 0.123 0.263
8 0.877 0.373 0.714
9 0.284 0.706 0.894
10 0.180 0.706 0.560
11 0.771 0.297 0.109
12 0.692 0.289 0.447
13 0.227 0.208 0.930
14 0.298 0.211 0.564
15 0.732 0.785 0.088
16 0.802 0.787 0.439
17 0.192 0.954 0.740
18 0.700 0.048 0.262
19 0.305 0.436 0.747
20 0.796 0.559 0.263

Each line gives the elements on the shared sites in that order, the space group before relaxing if it isn't P1, the number of arrangements that symmetry makes the same as this one, the relaxed volume in Å³/atom, and the energy in meV per atom above the lowest state of Zn3Ag2As2O9 that the search found. These are the 100 lowest of the 878, in no order.

Ag Ag Zn Ag Ag Ag Ag Ag Zn Zn Zn Zn Zn Ag Zn Zn Zn Zn Zn Zn, ×2, 12.85, +21.7
Ag Zn Zn Ag Ag Ag Zn Ag Ag Zn Zn Zn Zn Zn Zn Zn Zn Ag Zn Ag, ×2, 13.27, +25.6, left the framework
Ag Ag Zn Zn Ag Ag Ag Ag Zn Zn Ag Zn Ag Zn Zn Zn Zn Zn Zn Zn, ×2, 12.88, +19.0
Zn Ag Zn Ag Ag Ag Ag Ag Zn Ag Zn Zn Zn Zn Zn Zn Zn Ag Zn Zn, ×2, 13.15, +21.8
Ag Ag Ag Zn Ag Ag Ag Ag Zn Zn Zn Zn Zn Zn Ag Zn Zn Zn Zn Zn, ×2, 13.06, +17.4
Ag Ag Zn Zn Ag Ag Ag Ag Zn Zn Zn Ag Zn Zn Zn Ag Zn Zn Zn Zn, ×2, 12.96, +25.7
Zn Ag Zn Ag Ag Ag Ag Ag Zn Zn Zn Zn Ag Zn Zn Zn Zn Ag Zn Zn, ×2, 12.75, +21.3
Zn Ag Zn Zn Ag Ag Ag Ag Ag Zn Zn Zn Zn Ag Zn Zn Zn Zn Zn Ag, ×2, 13.03, +23.8
Ag Ag Ag Ag Ag Ag Ag Zn Ag Zn Zn Zn Zn Zn Zn Zn Zn Zn Zn Zn, ×2, 13.10, +22.4
Ag Ag Ag Zn Ag Ag Ag Ag Zn Ag Zn Zn Zn Zn Zn Zn Zn Zn Zn Zn, ×2, 12.93, +24.5
Zn Ag Ag Ag Ag Ag Ag Ag Zn Zn Zn Zn Zn Zn Zn Ag Zn Zn Zn Zn, ×2, 13.00, +18.1
Ag Ag Ag Ag Ag Ag Zn Ag Zn Ag Zn Zn Zn Zn Zn Zn Zn Zn Zn Zn, ×2, 13.05, +21.0
Ag Ag Zn Ag Ag Ag Zn Ag Zn Ag Ag Zn Zn Zn Zn Zn Zn Zn Zn Zn, ×2, 13.06, +22.9
Ag Zn Ag Zn Ag Ag Ag Ag Zn Zn Zn Ag Zn Zn Zn Zn Zn Zn Ag Zn, ×2, 13.10, +24.6
Ag Ag Zn Ag Ag Ag Zn Ag Zn Zn Ag Zn Ag Zn Zn Zn Zn Zn Zn Zn, ×2, 13.23, +26.8
Ag Ag Ag Zn Ag Ag Zn Ag Zn Zn Ag Zn Zn Ag Zn Zn Zn Zn Zn Zn, ×2, 13.05, +26.0
Ag Ag Zn Ag Ag Ag Ag Ag Zn Zn Zn Zn Zn Zn Zn Zn Ag Zn Zn Zn, ×2, 12.55, +16.8, left the framework
Ag Ag Ag Ag Ag Ag Zn Ag Zn Zn Zn Zn Zn Zn Ag Zn Zn Zn Zn Zn, ×2, 12.94, +24.0
Ag Ag Ag Zn Ag Ag Ag Ag Zn Zn Ag Zn Zn Zn Zn Zn Zn Zn Zn Zn, ×2, 12.89, +16.2
Zn Ag Zn Zn Ag Ag Ag Ag Zn Ag Zn Zn Zn Ag Zn Zn Zn Ag Zn Zn, ×2, 13.09, +20.5, left the framework
Ag Ag Ag Ag Ag Ag Ag Zn Zn Zn Zn Zn Zn Zn Zn Zn Ag Zn Zn Zn, ×2, 13.08, +26.8
Zn Ag Zn Zn Ag Ag Ag Ag Zn Ag Zn Ag Zn Ag Zn Zn Zn Zn Zn Zn, ×2, 12.95, +25.2
Ag Ag Zn Zn Ag Ag Ag Ag Zn Zn Zn Ag Zn Zn Zn Zn Zn Ag Zn Zn, ×2, 12.89, +21.8
Ag Zn Ag Zn Ag Ag Ag Ag Ag Zn Zn Zn Zn Zn Zn Zn Ag Zn Zn Zn, ×2, 12.89, +23.9
Zn Ag Zn Zn Ag Zn Ag Ag Ag Zn Zn Ag Zn Zn Zn Ag Zn Zn Zn Ag, ×2, 13.06, +26.6
Ag Ag Ag Ag Ag Ag Zn Ag Zn Zn Ag Zn Zn Zn Zn Zn Zn Zn Zn Zn, ×2, 13.06, +14.2
Ag Ag Zn Ag Ag Ag Ag Ag Ag Zn Zn Zn Zn Zn Zn Zn Zn Zn Zn Zn, ×2, 12.78, +18.3
Zn Zn Zn Zn Ag Zn Zn Ag Ag Ag Zn Ag Ag Zn Zn Zn Zn Ag Zn Ag, ×2, 12.91, +26.3, left the framework
Ag Ag Ag Ag Zn Ag Ag Ag Zn Zn Zn Zn Zn Ag Zn Zn Zn Zn Zn Zn, ×2, 13.11, +19.9
Ag Zn Ag Zn Ag Ag Ag Ag Ag Zn Zn Zn Zn Zn Ag Zn Zn Zn Zn Zn, ×2, 13.11, +24.0
Ag Ag Zn Ag Ag Ag Ag Ag Zn Zn Ag Zn Zn Zn Zn Zn Zn Zn Zn Zn, ×2, 12.87, +12.5
Ag Ag Ag Ag Ag Ag Ag Ag Zn Zn Zn Zn Zn Zn Zn Zn Zn Zn Zn Zn, P21, ×1, 12.84, +4.9
Ag Ag Ag Zn Ag Ag Zn Ag Zn Zn Zn Zn Zn Zn Zn Zn Zn Ag Ag Zn, ×2, 13.37, +26.7
Ag Ag Ag Ag Ag Ag Zn Ag Ag Zn Zn Zn Zn Zn Zn Zn Zn Zn Zn Zn, ×2, 13.11, +21.9
Ag Ag Zn Ag Ag Ag Zn Ag Ag Zn Ag Zn Zn Zn Zn Zn Zn Zn Zn Zn, ×2, 13.18, +24.3
Ag Zn Ag Ag Ag Ag Ag Ag Zn Zn Zn Zn Ag Zn Zn Zn Zn Zn Zn Zn, ×2, 13.00, +22.6
Ag Ag Zn Zn Ag Ag Ag Ag Ag Zn Ag Zn Zn Zn Zn Zn Zn Zn Zn Zn, ×2, 12.98, +25.7
Ag Ag Ag Zn Ag Ag Ag Ag Ag Zn Zn Zn Zn Zn Zn Zn Zn Zn Zn Zn, ×2, 12.97, +18.0
Ag Ag Zn Zn Ag Ag Ag Ag Zn Zn Zn Zn Zn Zn Zn Zn Zn Ag Zn Ag, ×2, 13.35, +22.0
Ag Ag Zn Zn Ag Ag Ag Ag Zn Ag Zn Zn Zn Zn Zn Zn Ag Zn Zn Zn, ×2, 13.26, +26.4
Zn Ag Zn Ag Ag Ag Ag Ag Zn Zn Ag Zn Zn Zn Zn Zn Zn Zn Zn Ag, ×2, 13.26, +23.1
Ag Ag Ag Ag Zn Ag Ag Ag Zn Zn Zn Zn Zn Zn Zn Zn Ag Zn Zn Zn, ×2, 13.14, +21.4
Ag Zn Ag Zn Ag Ag Ag Ag Zn Ag Zn Zn Zn Zn Zn Zn Ag Zn Zn Zn, ×2, 13.13, +22.1
Zn Zn Zn Zn Ag Ag Ag Ag Zn Ag Zn Ag Zn Zn Zn Ag Zn Zn Ag Zn, ×2, 12.81, +20.4, left the framework
Zn Zn Zn Zn Ag Ag Zn Ag Zn Ag Zn Ag Ag Zn Zn Zn Zn Ag Zn Ag, ×2, 12.89, +19.6, left the framework
Zn Ag Zn Ag Ag Ag Ag Ag Zn Zn Zn Zn Zn Ag Zn Zn Zn Ag Zn Zn, ×2, 12.89, +22.8
Ag Ag Zn Zn Ag Ag Ag Ag Zn Zn Ag Zn Zn Ag Zn Zn Zn Zn Zn Zn, ×2, 12.87, +25.4
Ag Ag Zn Ag Ag Zn Ag Ag Zn Zn Zn Zn Zn Zn Zn Zn Zn Ag Zn Ag, ×2, 13.22, +26.7
Ag Ag Zn Ag Ag Ag Ag Ag Zn Zn Zn Zn Ag Zn Zn Zn Zn Zn Zn Zn, ×2, 12.73, +20.8
Zn Ag Zn Zn Ag Ag Ag Ag Ag Zn Zn Ag Zn Ag Zn Zn Zn Zn Zn Zn, ×2, 13.01, +26.3
Ag Ag Ag Zn Ag Ag Zn Ag Zn Zn Ag Zn Ag Zn Zn Zn Zn Zn Zn Zn, ×2, 13.07, +24.6
Ag Ag Zn Ag Ag Ag Zn Ag Zn Zn Ag Zn Zn Ag Zn Zn Zn Zn Zn Zn, ×2, 13.05, +25.9
Ag Ag Zn Zn Ag Ag Ag Ag Zn Zn Ag Zn Zn Zn Zn Zn Ag Zn Zn Zn, ×2, 12.92, +23.7
Ag Ag Ag Zn Ag Ag Ag Ag Zn Zn Zn Zn Zn Zn Zn Zn Ag Zn Zn Zn, ×2, 12.87, +14.4
Ag Ag Ag Zn Ag Ag Zn Ag Zn Zn Ag Zn Zn Zn Ag Zn Zn Zn Zn Zn, ×2, 13.15, +26.6
Ag Ag Ag Ag Ag Ag Ag Zn Zn Zn Ag Zn Zn Zn Zn Zn Zn Zn Zn Zn, ×2, 13.06, +20.2
Ag Ag Ag Zn Ag Ag Zn Ag Zn Ag Ag Zn Zn Zn Zn Zn Zn Zn Zn Zn, ×2, 13.00, +26.7
Ag Ag Ag Ag Ag Ag Ag Zn Zn Zn Zn Ag Zn Zn Zn Zn Zn Zn Zn Zn, ×2, 13.03, +23.9
Ag Ag Zn Ag Ag Zn Ag Ag Ag Zn Zn Zn Zn Zn Zn Zn Zn Ag Zn Zn, ×2, 13.07, +25.9
Ag Zn Ag Ag Ag Ag Ag Ag Zn Zn Zn Zn Zn Zn Zn Zn Zn Zn Ag Zn, ×2, 13.00, +22.9
Ag Zn Zn Ag Ag Ag Ag Ag Zn Zn Ag Zn Zn Zn Zn Zn Zn Zn Ag Zn, ×2, 13.32, +24.0
Ag Ag Zn Zn Ag Ag Ag Ag Zn Zn Zn Ag Zn Zn Zn Zn Ag Zn Zn Zn, ×2, 13.05, +21.6
Zn Zn Zn Zn Zn Ag Zn Ag Ag Ag Ag Zn Ag Zn Zn Ag Zn Zn Zn Ag, ×2, 12.90, +21.9
Ag Ag Zn Ag Ag Ag Ag Ag Zn Zn Zn Zn Zn Zn Zn Ag Zn Zn Zn Zn, ×2, 12.96, +23.2, left the framework
Ag Ag Zn Ag Ag Ag Zn Ag Zn Zn Zn Zn Zn Ag Zn Zn Zn Ag Zn Zn, ×2, 12.70, +24.7
Ag Ag Zn Zn Ag Ag Ag Ag Zn Zn Zn Zn Zn Zn Zn Ag Ag Zn Zn Zn, ×2, 13.10, +22.7, left the framework
Ag Ag Zn Ag Ag Ag Ag Ag Zn Zn Zn Zn Zn Zn Zn Zn Zn Ag Zn Zn, ×2, 12.62, +9.3, left the framework
Ag Ag Zn Ag Ag Ag Ag Ag Zn Zn Zn Ag Zn Zn Zn Zn Zn Zn Zn Zn, ×2, 12.84, +17.9
Zn Ag Zn Ag Ag Ag Ag Ag Zn Zn Zn Zn Zn Zn Zn Zn Zn Ag Zn Ag, ×2, 13.38, +20.5
Zn Zn Ag Zn Ag Ag Ag Ag Zn Zn Ag Ag Zn Zn Zn Ag Zn Zn Zn Zn, ×2, 13.00, +25.4, left the framework
Ag Ag Ag Zn Ag Ag Ag Ag Zn Zn Zn Zn Zn Zn Zn Zn Zn Zn Zn Ag, ×2, 12.91, +21.8
Ag Ag Zn Zn Ag Ag Ag Ag Zn Zn Ag Zn Zn Zn Zn Zn Zn Zn Zn Ag, ×2, 13.14, +23.6
Zn Ag Zn Zn Ag Zn Ag Ag Ag Zn Zn Ag Zn Zn Zn Zn Ag Zn Zn Ag, ×2, 12.84, +22.9
Ag Ag Zn Ag Ag Ag Ag Ag Zn Zn Zn Zn Zn Zn Zn Zn Zn Zn Ag Zn, ×2, 12.58, +25.1, left the framework
Ag Zn Ag Zn Ag Ag Ag Ag Zn Ag Zn Zn Zn Zn Zn Zn Zn Zn Ag Zn, ×2, 13.17, +22.8
Ag Ag Ag Ag Ag Ag Zn Ag Zn Zn Zn Ag Zn Zn Zn Zn Zn Zn Zn Zn, ×2, 12.96, +23.0
Ag Zn Ag Zn Ag Ag Zn Ag Zn Zn Ag Zn Zn Zn Zn Zn Ag Zn Ag Zn, ×2, 13.18, +25.2
Zn Ag Zn Zn Ag Zn Zn Ag Ag Zn Ag Ag Zn Zn Zn Zn Ag Zn Zn Ag, ×2, 12.67, +24.9, left the framework
Ag Ag Ag Ag Ag Zn Ag Ag Zn Zn Zn Zn Zn Zn Zn Ag Zn Zn Zn Zn, ×2, 12.91, +22.8
Ag Ag Zn Ag Ag Zn Ag Ag Zn Zn Ag Zn Zn Zn Zn Ag Zn Zn Zn Zn, ×2, 13.16, +26.7, left the framework
Zn Ag Zn Ag Ag Ag Ag Ag Zn Ag Zn Zn Ag Zn Zn Zn Zn Zn Zn Zn, ×2, 12.88, +26.5
Ag Ag Zn Zn Ag Ag Ag Ag Zn Zn Ag Zn Zn Zn Zn Zn Zn Ag Zn Zn, ×2, 12.92, +25.3, left the framework
Ag Ag Ag Zn Ag Ag Ag Ag Zn Zn Zn Zn Zn Zn Zn Zn Zn Ag Zn Zn, ×2, 12.84, +17.9
Ag Ag Ag Ag Ag Ag Zn Ag Zn Zn Zn Zn Zn Zn Zn Zn Zn Ag Zn Zn, ×2, 13.12, +14.5
Ag Ag Zn Ag Ag Ag Zn Ag Zn Zn Ag Zn Zn Zn Zn Zn Zn Ag Zn Zn, ×2, 13.04, +18.5
Ag Ag Ag Zn Ag Ag Ag Ag Zn Zn Zn Zn Zn Zn Zn Zn Zn Zn Ag Zn, ×2, 12.97, +22.7
Zn Ag Zn Zn Ag Ag Ag Ag Zn Zn Ag Zn Zn Zn Ag Zn Ag Zn Zn Zn, ×2, 12.95, +24.0
Ag Ag Ag Zn Ag Ag Ag Ag Zn Zn Zn Ag Zn Zn Zn Zn Zn Zn Zn Zn, ×2, 12.99, +24.8
Ag Ag Zn Zn Ag Ag Ag Ag Zn Zn Ag Ag Zn Zn Zn Zn Zn Zn Zn Zn, ×2, 12.87, +25.1
Zn Ag Zn Ag Ag Ag Ag Ag Zn Zn Ag Zn Zn Zn Ag Zn Zn Zn Zn Zn, ×2, 13.33, +17.6
Zn Ag Ag Ag Ag Ag Ag Ag Zn Zn Zn Zn Zn Zn Ag Zn Zn Zn Zn Zn, ×2, 12.95, +14.7
Ag Ag Ag Ag Ag Zn Ag Ag Zn Zn Zn Zn Zn Zn Zn Zn Zn Zn Ag Zn, ×2, 12.99, +21.3
Ag Ag Zn Zn Ag Ag Ag Ag Zn Zn Zn Zn Zn Zn Zn Zn Ag Zn Zn Ag, ×2, 13.34, +24.4
Ag Zn Ag Zn Ag Ag Ag Ag Zn Zn Ag Zn Zn Zn Zn Zn Zn Zn Ag Zn, ×2, 13.09, +23.0
Ag Ag Ag Ag Ag Zn Ag Ag Zn Zn Zn Zn Zn Zn Zn Zn Zn Ag Zn Zn, ×2, 12.95, +22.9
Ag Ag Ag Zn Ag Ag Ag Ag Zn Zn Zn Zn Zn Zn Zn Ag Zn Zn Zn Zn, ×2, 12.99, +20.8
Ag Ag Zn Zn Ag Ag Ag Ag Zn Zn Ag Zn Zn Zn Zn Ag Zn Zn Zn Zn, ×2, 12.98, +25.2
Ag Ag Zn Zn Ag Ag Ag Ag Zn Zn Zn Ag Ag Zn Zn Zn Zn Zn Zn Zn, ×2, 12.93, +26.3
Zn Ag Zn Zn Ag Ag Ag Ag Zn Zn Zn Zn Ag Zn Zn Zn Zn Ag Zn Ag, ×2, 12.99, +23.7
Zn Ag Zn Ag Ag Ag Ag Ag Ag Zn Zn Zn Zn Ag Zn Zn Zn Zn Zn Zn, ×2, 12.94, +24.1

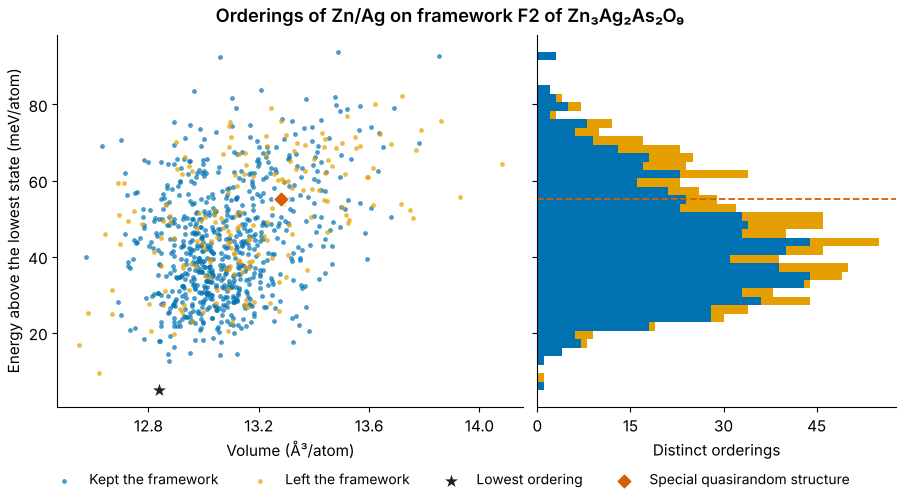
A sample of 878 orderings of Zn/Ag in the 64-atom cell of framework F2, weighted towards low energies, lies from +4.9 to +93.9 meV/atom once relaxed. The special quasirandom structure lies at +55.1. In 182 the atoms left the framework.
